# Photoelasticity: K4TaNbVSbO12, polymorph S14

The nominal charges in K4TaNbVSbO12 are K +1, Ta +5, Nb +5, V +5, Sb +5 and O -2.

The state of this polymorph that was run is S39.

The modes are from r²SCAN+rVV10, and the response to a field from r²SCAN, in our DFT code.

A strain changes the refractive indices. The photoelastic tensor p is the slope of the inverse of ε∞ against the strain.

The relaxed cell was strained in each of the six ways, in both senses, with the atoms held at their fractional places. The stress in GPa, positive in tension, and the forces in eV/Å are from r²SCAN+rVV10 on a mesh of 5×3×2 k-points. ε∞ is from r²SCAN on a mesh of 4×3×2. Shears are engineering strains, and tensors are listed as xx, yy, zz, yz, xz and xy. Our DFT code returned:

```
strain xx +1%
stress 3.2658 1.3274 0.8234 0.0000 -0.0007 0.0000
ε∞ 4.508772 4.710137 5.049418 0.000000 -0.023310 0.000000
O1 0.00127 0.00000 -0.01404
O2 -0.00989 0.01008 -0.00075
O3 -0.00987 -0.01011 -0.00076
O4 0.01316 0.00000 -0.02595
O5 0.16362 -0.15572 0.00075
O6 0.16362 0.15571 0.00075
O7 0.00530 0.00000 0.01129
O8 0.03923 -0.03311 0.00085
O9 0.03922 0.03313 0.00085
O10 0.00024 0.00000 0.01306
O11 -0.01653 0.01398 -0.00114
O12 -0.01652 -0.01402 -0.00114
O13 0.00057 0.00000 0.00520
O14 -0.01004 0.00848 -0.00320
O15 -0.01004 -0.00848 -0.00320
O16 0.00668 -0.00001 -0.00249
O17 0.17357 -0.16099 -0.00016
O18 0.17357 0.16098 -0.00016
O19 0.00543 0.00000 0.00367
O20 -0.01137 0.00985 -0.00059
O21 -0.01136 -0.00989 -0.00059
O22 0.00139 0.00000 -0.01378
O23 -0.01293 0.01036 -0.00048
O24 -0.01293 -0.01035 -0.00048
O25 0.00009 0.00000 0.01279
O26 0.03874 -0.03204 -0.00150
O27 0.03873 0.03207 -0.00150
O28 0.00404 0.00000 -0.01124
O29 0.16935 -0.15930 -0.00102
O30 0.16935 0.15929 -0.00103
O31 0.01376 0.00000 0.02582
O32 0.00116 -0.00116 0.00212
O33 0.00115 0.00116 0.00212
O34 0.00083 0.00000 -0.00720
O35 0.03172 -0.02672 -0.00010
O36 0.03170 0.02674 -0.00010
K1 -0.00004 0.00000 -0.00397
K2 -0.01072 0.00000 -0.00126
K3 -0.00933 0.00000 -0.00498
K4 -0.00257 0.00000 0.00330
K5 -0.00136 0.00000 0.00415
K6 -0.00930 0.00000 0.00461
K7 -0.01231 0.00000 -0.00031
K8 0.00014 0.00000 0.00064
K9 -0.00015 0.00000 0.00151
K10 -0.01178 0.00000 0.00094
K11 -0.01087 0.00000 0.00054
K12 0.00031 0.00000 -0.00492
V1 -0.34153 0.00000 -0.00059
V2 -0.34546 0.00001 0.00047
V3 -0.34852 0.00000 -0.00045
Nb1 -0.01172 0.00004 -0.00543
Nb2 -0.00960 0.00004 -0.00106
Nb3 -0.02263 0.00004 0.00558
Sb1 -0.00977 0.00001 -0.00573
Sb2 -0.00130 0.00000 0.00236
Sb3 -0.00870 0.00001 0.00777
Ta1 -0.00867 -0.00003 0.00684
Ta2 0.00255 -0.00004 -0.00122
Ta3 0.00695 -0.00004 0.00461

strain xx -1%
stress -3.4695 -1.4740 -0.8790 0.0000 0.0009 0.0001
ε∞ 4.429200 4.708217 5.021645 0.000000 -0.022919 0.000000
O1 -0.00087 0.00000 0.01241
O2 0.00961 -0.00985 0.00125
O3 0.00962 0.00982 0.00124
O4 -0.01509 0.00000 0.02655
O5 -0.16673 0.16415 -0.00053
O6 -0.16672 -0.16414 -0.00053
O7 -0.00700 -0.00001 -0.01400
O8 -0.03834 0.03370 -0.00206
O9 -0.03835 -0.03367 -0.00206
O10 -0.00013 0.00000 -0.01320
O11 0.01650 -0.01427 0.00064
O12 0.01651 0.01424 0.00064
O13 -0.00021 0.00000 -0.00775
O14 0.01159 -0.00955 0.00341
O15 0.01158 0.00955 0.00341
O16 -0.00825 -0.00001 0.00212
O17 -0.17731 0.16990 0.00037
O18 -0.17731 -0.16990 0.00038
O19 -0.00729 0.00000 -0.00679
O20 0.01119 -0.00974 -0.00072
O21 0.01121 0.00971 -0.00073
O22 -0.00095 0.00000 0.00898
O23 0.01472 -0.01164 0.00002
O24 0.01472 0.01165 0.00002
O25 0.00019 0.00000 -0.01019
O26 -0.03747 0.03217 0.00193
O27 -0.03748 -0.03213 0.00193
O28 -0.00623 0.00000 0.01175
O29 -0.17344 0.16805 0.00146
O30 -0.17343 -0.16804 0.00146
O31 -0.01601 0.00000 -0.02556
O32 -0.00053 0.00118 -0.00297
O33 -0.00054 -0.00118 -0.00297
O34 -0.00067 0.00000 0.00255
O35 -0.03030 0.02657 -0.00029
O36 -0.03031 -0.02655 -0.00029
K1 -0.00016 0.00000 0.00389
K2 0.01281 0.00000 0.00071
K3 0.01092 0.00000 0.00537
K4 0.00282 0.00000 -0.00265
K5 0.00134 0.00000 -0.00446
K6 0.01078 0.00000 -0.00529
K7 0.01428 0.00000 0.00046
K8 -0.00024 0.00000 0.00027
K9 0.00013 0.00000 -0.00150
K10 0.01332 0.00000 -0.00131
K11 0.01258 0.00000 -0.00028
K12 -0.00049 0.00000 0.00583
V1 0.34967 -0.00001 -0.00073
V2 0.35238 -0.00001 0.00054
V3 0.35782 -0.00001 -0.00022
Nb1 0.00967 0.00004 0.00431
Nb2 0.00706 0.00004 0.00583
Nb3 0.02162 0.00005 0.00140
Sb1 0.00793 0.00000 0.00199
Sb2 -0.00062 0.00000 -0.00083
Sb3 0.00779 0.00000 -0.00292
Ta1 0.00720 -0.00004 -0.00152
Ta2 -0.00507 -0.00004 0.00167
Ta3 -0.01039 -0.00004 -0.00245

strain yy +1%
stress 1.3255 3.5209 0.8036 0.0000 -0.0006 0.0001
ε∞ 4.476837 4.757086 5.058337 0.000000 -0.023069 0.000000
O1 0.00221 0.00000 -0.01436
O2 -0.00818 0.01055 -0.00072
O3 -0.00816 -0.01059 -0.00072
O4 -0.00464 0.00000 -0.01923
O5 0.16579 -0.29165 -0.00092
O6 0.16579 0.29164 -0.00092
O7 -0.00515 0.00000 0.00501
O8 0.03356 -0.04178 0.00099
O9 0.03354 0.04181 0.00099
O10 -0.00097 0.00000 0.01380
O11 -0.01400 0.01833 -0.00159
O12 -0.01398 -0.01837 -0.00159
O13 0.00034 0.00000 0.00440
O14 -0.00758 0.00985 -0.00294
O15 -0.00758 -0.00985 -0.00294
O16 -0.00412 -0.00001 0.00298
O17 0.17283 -0.30288 0.00013
O18 0.17283 0.30288 0.00013
O19 -0.00730 0.00000 -0.00171
O20 -0.00842 0.01062 -0.00115
O21 -0.00840 -0.01066 -0.00115
O22 0.00233 0.00000 -0.01430
O23 -0.01021 0.01290 -0.00042
O24 -0.01020 -0.01290 -0.00042
O25 -0.00050 0.00000 0.01368
O26 0.03302 -0.04008 -0.00112
O27 0.03300 0.04011 -0.00112
O28 -0.00741 0.00000 -0.00448
O29 0.17015 -0.29845 0.00024
O30 0.17015 0.29844 0.00024
O31 -0.00460 0.00000 0.01905
O32 0.00196 -0.00393 0.00209
O33 0.00196 0.00393 0.00209
O34 -0.00004 0.00000 -0.00676
O35 0.02668 -0.03258 0.00032
O36 0.02666 0.03261 0.00033
K1 -0.00140 0.00000 0.00481
K2 -0.00438 0.00000 0.00430
K3 -0.00324 0.00000 0.00126
K4 0.00193 0.00000 -0.00389
K5 0.00147 0.00000 -0.00350
K6 -0.00293 0.00000 -0.00153
K7 -0.00071 0.00000 -0.00357
K8 -0.00019 0.00000 -0.00068
K9 0.00010 0.00000 0.00019
K10 -0.00097 0.00000 0.00332
K11 -0.00458 0.00000 -0.00408
K12 -0.00167 0.00000 0.00416
V1 -0.31687 0.00001 0.00083
V2 -0.32545 0.00000 0.00010
V3 -0.32571 0.00001 -0.00173
Nb1 -0.01692 0.00004 -0.00471
Nb2 -0.00872 0.00004 -0.00020
Nb3 -0.02746 0.00004 0.00501
Sb1 -0.01524 0.00000 -0.00318
Sb2 -0.00304 0.00000 0.00336
Sb3 -0.01220 0.00000 0.00587
Ta1 -0.01471 -0.00004 0.00431
Ta2 -0.00454 -0.00004 -0.00049
Ta3 0.00572 -0.00004 0.00216

strain yy -1%
stress -1.4762 -3.7436 -0.8588 0.0000 0.0008 0.0001
ε∞ 4.460419 4.662064 5.012679 0.000000 -0.023167 0.000000
O1 -0.00182 0.00000 0.01280
O2 0.00863 -0.00985 0.00127
O3 0.00865 0.00983 0.00127
O4 0.00561 0.00000 0.01990
O5 -0.17891 0.30867 0.00115
O6 -0.17891 -0.30867 0.00115
O7 0.00560 0.00000 -0.00774
O8 -0.03387 0.04179 -0.00219
O9 -0.03388 -0.04177 -0.00219
O10 0.00133 0.00000 -0.01397
O11 0.01475 -0.01812 0.00112
O12 0.01477 0.01809 0.00112
O13 0.00009 0.00000 -0.00692
O14 0.00904 -0.01092 0.00314
O15 0.00903 0.01092 0.00314
O16 0.00482 -0.00001 -0.00326
O17 -0.18654 0.32042 0.00011
O18 -0.18654 -0.32042 0.00011
O19 0.00801 0.00000 -0.00156
O20 0.00876 -0.00993 -0.00019
O21 0.00877 0.00990 -0.00019
O22 -0.00196 0.00000 0.00953
O23 0.01195 -0.01413 -0.00006
O24 0.01195 0.01413 -0.00005
O25 0.00096 0.00000 -0.01112
O26 -0.03277 0.03950 0.00152
O27 -0.03279 -0.03948 0.00152
O28 0.00765 0.00000 0.00503
O29 -0.18430 0.31578 0.00019
O30 -0.18430 -0.31578 0.00019
O31 0.00539 0.00000 -0.01886
O32 -0.00181 0.00400 -0.00295
O33 -0.00181 -0.00400 -0.00295
O34 0.00040 0.00000 0.00203
O35 -0.02613 0.03182 -0.00075
O36 -0.02614 -0.03180 -0.00075
K1 0.00119 0.00000 -0.00524
K2 0.00456 0.00000 -0.00515
K3 0.00296 0.00000 -0.00108
K4 -0.00208 0.00000 0.00482
K5 -0.00173 0.00000 0.00350
K6 0.00254 0.00000 0.00110
K7 0.00044 0.00000 0.00389
K8 0.00011 0.00000 0.00166
K9 -0.00014 0.00000 -0.00014
K10 0.00039 0.00000 -0.00383
K11 0.00434 0.00000 0.00457
K12 0.00150 0.00000 -0.00364
V1 0.34360 0.00000 -0.00219
V2 0.35105 0.00000 0.00086
V3 0.35380 0.00000 0.00111
Nb1 0.01480 0.00004 0.00355
Nb2 0.00586 0.00004 0.00490
Nb3 0.02712 0.00004 0.00196
Sb1 0.01343 0.00001 -0.00058
Sb2 0.00095 0.00000 -0.00190
Sb3 0.01141 0.00001 -0.00104
Ta1 0.01505 -0.00003 0.00109
Ta2 0.00313 -0.00003 0.00102
Ta3 -0.00842 -0.00003 0.00017

strain zz +1%
stress 0.8182 0.7995 3.9439 0.0000 -0.0012 0.0001
ε∞ 4.478857 4.719209 5.084962 0.000000 -0.023121 0.000000
O1 -0.00340 0.00000 -0.03068
O2 -0.01181 0.01570 -0.00005
O3 -0.01179 -0.01573 -0.00005
O4 -0.06509 0.00000 0.01850
O5 0.02881 -0.02571 0.00206
O6 0.02882 0.02572 0.00206
O7 -0.06630 0.00000 -0.05866
O8 0.01170 -0.00632 0.00120
O9 0.01168 0.00635 0.00120
O10 -0.00489 0.00000 0.07159
O11 -0.01060 0.01053 0.00180
O12 -0.01058 -0.01055 0.00179
O13 -0.00336 0.00000 -0.01838
O14 0.00101 0.00355 -0.00185
O15 0.00101 -0.00354 -0.00185
O16 -0.06360 -0.00001 0.08044
O17 0.02560 -0.02311 -0.00223
O18 0.02560 0.02312 -0.00223
O19 -0.06671 0.00000 -0.10770
O20 -0.01112 0.01509 0.00156
O21 -0.01110 -0.01512 0.00156
O22 -0.00187 0.00000 -0.02845
O23 0.00086 0.00009 -0.00019
O24 0.00086 -0.00009 -0.00019
O25 -0.00170 0.00000 0.06584
O26 0.00933 -0.00490 -0.00319
O27 0.00931 0.00493 -0.00319
O28 -0.06449 0.00000 0.10545
O29 0.02690 -0.02333 0.00023
O30 0.02691 0.02334 0.00023
O31 -0.06613 0.00000 -0.01955
O32 -0.00155 0.00551 0.00135
O33 -0.00155 -0.00551 0.00135
O34 -0.00575 0.00000 -0.04507
O35 0.01116 -0.01015 -0.00183
O36 0.01114 0.01017 -0.00182
K1 -0.00020 0.00000 -0.00091
K2 0.00440 0.00000 -0.00529
K3 0.00183 0.00000 0.00418
K4 0.00021 0.00000 0.00069
K5 0.00013 0.00000 -0.00016
K6 0.00234 0.00000 -0.00473
K7 0.00394 0.00000 0.00482
K8 0.00038 0.00000 0.00061
K9 0.00058 0.00000 -0.00013
K10 0.00358 0.00000 -0.00519
K11 0.00449 0.00000 0.00551
K12 -0.00002 0.00000 -0.00031
V1 0.06129 -0.00001 -0.01059
V2 0.05750 -0.00001 -0.00073
V3 0.06372 -0.00001 0.00177
Nb1 0.00356 0.00004 -0.01314
Nb2 -0.00275 0.00004 -0.01706
Nb3 0.00880 0.00004 -0.00720
Sb1 0.00828 0.00001 0.01957
Sb2 0.00123 0.00001 -0.00561
Sb3 0.00583 0.00001 -0.02203
Ta1 0.01370 -0.00003 0.00628
Ta2 0.00917 -0.00004 0.00119
Ta3 0.00024 -0.00004 0.01740

strain zz -1%
stress -0.8846 -0.8632 -4.3818 0.0000 0.0015 0.0001
ε∞ 4.457041 4.697437 4.989477 0.000000 -0.023118 0.000000
O1 0.00418 0.00000 0.03396
O2 0.01133 -0.01493 0.00055
O3 0.01135 0.01490 0.00054
O4 0.07528 0.00000 -0.02168
O5 -0.03185 0.02931 -0.00189
O6 -0.03185 -0.02931 -0.00189
O7 0.07648 0.00000 0.06542
O8 -0.00975 0.00441 -0.00241
O9 -0.00977 -0.00438 -0.00241
O10 0.00622 0.00000 -0.08109
O11 0.01016 -0.00969 -0.00242
O12 0.01017 0.00966 -0.00242
O13 0.00447 0.00000 0.01828
O14 -0.00028 -0.00421 0.00197
O15 -0.00029 0.00421 0.00197
O16 0.07373 -0.00001 -0.09183
O17 -0.02879 0.02685 0.00255
O18 -0.02878 -0.02685 0.00256
O19 0.07764 0.00000 0.11911
O20 0.01054 -0.01436 -0.00302
O21 0.01055 0.01433 -0.00302
O22 0.00234 0.00000 0.02824
O23 0.00013 -0.00067 -0.00032
O24 0.00013 0.00067 -0.00032
O25 0.00259 0.00000 -0.07202
O26 -0.00677 0.00244 0.00364
O27 -0.00678 -0.00241 0.00364
O28 0.07457 0.00000 -0.11955
O29 -0.03072 0.02696 0.00014
O30 -0.03072 -0.02696 0.00014
O31 0.07627 0.00000 0.02379
O32 0.00163 -0.00561 -0.00217
O33 0.00162 0.00561 -0.00217
O34 0.00715 0.00000 0.04543
O35 -0.00863 0.00804 0.00150
O36 -0.00864 -0.00801 0.00150
K1 -0.00001 0.00000 0.00075
K2 -0.00444 0.00000 0.00450
K3 -0.00199 0.00000 -0.00372
K4 -0.00028 0.00000 0.00004
K5 -0.00033 0.00000 0.00000
K6 -0.00269 0.00000 0.00406
K7 -0.00428 0.00000 -0.00453
K8 -0.00054 0.00000 0.00032
K9 -0.00072 0.00000 0.00020
K10 -0.00424 0.00000 0.00472
K11 -0.00501 0.00000 -0.00512
K12 -0.00019 0.00000 0.00108
V1 -0.07171 0.00000 0.00991
V2 -0.06871 0.00000 0.00168
V3 -0.07305 0.00000 -0.00237
Nb1 -0.00725 0.00004 0.01248
Nb2 0.00010 0.00004 0.02309
Nb3 -0.01190 0.00004 0.01511
Sb1 -0.01185 0.00001 -0.02601
Sb2 -0.00341 0.00001 0.00754
Sb3 -0.00837 0.00001 0.02968
Ta1 -0.01742 -0.00004 -0.00074
Ta2 -0.01334 -0.00004 -0.00067
Ta3 -0.00363 -0.00004 -0.01624

strain yz +2%
stress -0.0262 -0.0309 -0.0323 2.1641 0.0000 -0.0008
ε∞ 4.469219 4.709519 5.037839 0.040612 -0.023126 0.002711
O1 0.00018 -0.00485 -0.00125
O2 -0.00425 0.00001 0.01395
O3 0.00449 -0.00074 -0.01324
O4 0.00085 -0.02350 0.00030
O5 -0.00233 -0.00043 -0.05368
O6 0.00051 0.00178 0.05399
O7 0.00040 0.00904 -0.00168
O8 0.00547 -0.00137 0.00335
O9 -0.00389 0.00125 -0.00470
O10 0.00019 0.00795 0.00043
O11 -0.00030 0.00050 0.00398
O12 0.00039 -0.00068 -0.00448
O13 0.00022 0.00079 -0.00110
O14 -0.00319 -0.00111 0.01054
O15 0.00380 -0.00020 -0.01023
O16 0.00047 -0.00110 0.00058
O17 0.00068 -0.00233 -0.05056
O18 -0.00230 0.00020 0.05066
O19 0.00051 0.00097 -0.00219
O20 0.00484 0.00050 0.01065
O21 -0.00484 -0.00031 -0.01219
O22 0.00017 -0.00460 -0.00273
O23 0.00079 -0.00009 0.00362
O24 0.00019 0.00056 -0.00414
O25 0.00025 0.00713 0.00165
O26 -0.00317 -0.00127 0.00616
O27 0.00543 0.00185 -0.00563
O28 0.00033 -0.00431 0.00067
O29 -0.00019 -0.00163 -0.05165
O30 -0.00225 0.00076 0.05207
O31 0.00077 0.02320 0.00007
O32 0.00448 0.00025 0.01230
O33 -0.00400 0.00114 -0.01333
O34 0.00020 -0.00759 -0.00236
O35 0.00158 -0.00111 -0.00449
O36 0.00048 0.00137 0.00408
K1 -0.00004 0.01147 -0.00042
K2 0.00078 0.01424 -0.00055
K3 0.00066 -0.00169 0.00006
K4 -0.00016 -0.01003 0.00066
K5 -0.00017 -0.00860 0.00017
K6 0.00055 0.00156 -0.00019
K7 0.00044 -0.01235 0.00027
K8 -0.00001 -0.00187 0.00053
K9 -0.00004 -0.00035 0.00008
K10 0.00030 0.01088 -0.00030
K11 0.00061 -0.01239 0.00035
K12 0.00000 0.00891 0.00010
V1 -0.00014 0.00493 -0.00055
V2 -0.00078 0.00081 0.00049
V3 0.00027 -0.00686 -0.00044
Nb1 -0.00134 -0.00728 -0.00038
Nb2 -0.00155 -0.00098 0.00249
Nb3 -0.00098 0.00484 0.00327
Sb1 -0.00124 0.00042 -0.00171
Sb2 -0.00102 0.00229 0.00077
Sb3 -0.00069 0.00062 0.00234
Ta1 -0.00059 0.00655 0.00239
Ta2 -0.00093 -0.00626 0.00030
Ta3 -0.00133 -0.00084 0.00090

strain yz -2%
stress -0.0262 -0.0309 -0.0323 -2.1641 0.0000 0.0009
ε∞ 4.469219 4.709514 5.037841 -0.040690 -0.023191 0.002457
O1 0.00018 0.00485 -0.00125
O2 0.00447 0.00071 -0.01323
O3 -0.00424 -0.00004 0.01395
O4 0.00085 0.02351 0.00031
O5 0.00050 -0.00178 0.05399
O6 -0.00232 0.00043 -0.05368
O7 0.00039 -0.00905 -0.00167
O8 -0.00388 -0.00122 -0.00470
O9 0.00546 0.00140 0.00334
O10 0.00020 -0.00796 0.00043
O11 0.00038 0.00065 -0.00447
O12 -0.00029 -0.00053 0.00398
O13 0.00022 -0.00079 -0.00110
O14 0.00380 0.00020 -0.01023
O15 -0.00319 0.00111 0.01054
O16 0.00047 0.00109 0.00058
O17 -0.00230 -0.00019 0.05066
O18 0.00068 0.00234 -0.05056
O19 0.00051 -0.00097 -0.00219
O20 -0.00485 0.00027 -0.01219
O21 0.00485 -0.00054 0.01065
O22 0.00017 0.00460 -0.00273
O23 0.00019 -0.00056 -0.00414
O24 0.00079 0.00009 0.00362
O25 0.00025 -0.00713 0.00165
O26 0.00544 -0.00182 -0.00563
O27 -0.00317 0.00130 0.00615
O28 0.00033 0.00430 0.00067
O29 -0.00225 -0.00075 0.05207
O30 -0.00019 0.00163 -0.05165
O31 0.00077 -0.02319 0.00008
O32 -0.00400 -0.00114 -0.01333
O33 0.00447 -0.00025 0.01230
O34 0.00020 0.00759 -0.00236
O35 0.00049 -0.00134 0.00407
O36 0.00157 0.00114 -0.00449
K1 -0.00004 -0.01147 -0.00042
K2 0.00078 -0.01424 -0.00055
K3 0.00066 0.00169 0.00006
K4 -0.00016 0.01003 0.00066
K5 -0.00017 0.00860 0.00017
K6 0.00055 -0.00156 -0.00019
K7 0.00044 0.01235 0.00027
K8 -0.00001 0.00187 0.00053
K9 -0.00004 0.00035 0.00008
K10 0.00030 -0.01088 -0.00030
K11 0.00061 0.01240 0.00035
K12 0.00000 -0.00890 0.00010
V1 -0.00014 -0.00494 -0.00056
V2 -0.00078 -0.00082 0.00048
V3 0.00027 0.00685 -0.00045
Nb1 -0.00134 0.00737 -0.00038
Nb2 -0.00155 0.00105 0.00249
Nb3 -0.00098 -0.00475 0.00327
Sb1 -0.00124 -0.00041 -0.00171
Sb2 -0.00102 -0.00228 0.00077
Sb3 -0.00069 -0.00061 0.00233
Ta1 -0.00059 -0.00662 0.00239
Ta2 -0.00093 0.00619 0.00030
Ta3 -0.00133 0.00076 0.00090

strain xz +2%
stress -0.0337 -0.0277 -0.0406 0.0000 2.1867 0.0001
ε∞ 4.468983 4.710219 5.038629 0.000000 0.011917 0.000000
O1 -0.00322 0.00000 0.03164
O2 0.00009 -0.00511 0.00576
O3 0.00011 0.00508 0.00576
O4 -0.03328 0.00000 -0.09505
O5 0.00306 0.00145 0.05448
O6 0.00307 -0.00145 0.05448
O7 0.01516 -0.00001 -0.07994
O8 0.00018 0.00374 0.01646
O9 0.00016 -0.00372 0.01646
O10 0.00801 0.00000 0.02427
O11 0.00052 -0.00031 0.00584
O12 0.00053 0.00028 0.00584
O13 0.00167 0.00000 0.03893
O14 -0.00076 -0.00354 0.00937
O15 -0.00076 0.00354 0.00937
O16 -0.00573 0.00000 -0.07200
O17 -0.00111 0.00295 0.05249
O18 -0.00110 -0.00294 0.05250
O19 0.00988 0.00000 -0.09091
O20 -0.00065 0.00615 0.00708
O21 -0.00063 -0.00618 0.00708
O22 -0.00382 0.00000 0.02758
O23 -0.00138 0.00164 0.00666
O24 -0.00138 -0.00164 0.00666
O25 0.00693 0.00000 0.02578
O26 0.00169 -0.00474 0.01488
O27 0.00168 0.00476 0.01488
O28 -0.00971 0.00000 -0.07883
O29 -0.00383 0.00148 0.05387
O30 -0.00382 -0.00147 0.05387
O31 0.03696 0.00000 -0.10409
O32 0.00042 0.00438 0.00562
O33 0.00042 -0.00438 0.00562
O34 -0.00746 0.00000 0.03429
O35 0.00162 -0.00096 0.01605
O36 0.00161 0.00099 0.01605
K1 -0.00748 0.00000 -0.00408
K2 -0.00468 0.00000 0.01420
K3 -0.00922 0.00000 0.00830
K4 0.00465 0.00000 -0.00778
K5 0.00593 0.00000 -0.00854
K6 0.00683 0.00000 0.00852
K7 -0.00391 0.00000 0.01047
K8 0.00115 0.00000 -0.00503
K9 0.00324 0.00000 -0.00562
K10 0.00287 0.00000 0.00938
K11 -0.00019 0.00000 0.01565
K12 -0.00928 0.00000 -0.00353
V1 0.00863 -0.00001 0.04445
V2 0.00134 -0.00001 0.04010
V3 -0.00579 -0.00001 0.04773
Nb1 -0.01040 0.00004 -0.03731
Nb2 -0.00149 0.00004 -0.04776
Nb3 0.00435 0.00004 -0.04042
Sb1 -0.00271 0.00001 -0.02553
Sb2 -0.00299 0.00000 -0.03767
Sb3 -0.00069 0.00001 -0.01938
Ta1 0.00821 -0.00004 -0.02851
Ta2 -0.00648 -0.00004 -0.04069
Ta3 0.00276 -0.00004 -0.04575

strain xz -2%
stress -0.0307 -0.0250 -0.0352 0.0000 -2.1867 0.0001
ε∞ 4.469708 4.709774 5.037649 0.000000 -0.058217 0.000000
O1 0.00434 0.00000 -0.03409
O2 -0.00119 0.00567 -0.00505
O3 -0.00117 -0.00570 -0.00505
O4 0.03682 0.00000 0.10096
O5 -0.00303 0.00125 -0.05416
O6 -0.00302 -0.00125 -0.05416
O7 -0.01259 0.00000 0.07257
O8 0.00171 -0.00485 -0.01760
O9 0.00170 0.00488 -0.01761
O10 -0.00694 0.00000 -0.02358
O11 -0.00165 0.00076 -0.00646
O12 -0.00163 -0.00079 -0.00646
O13 -0.00018 0.00000 -0.04102
O14 0.00091 0.00342 -0.00916
O15 0.00090 -0.00341 -0.00916
O16 0.00837 -0.00001 0.07712
O17 0.00149 -0.00047 -0.05234
O18 0.00150 0.00047 -0.05234
O19 -0.00723 0.00000 0.08234
O20 -0.00065 -0.00546 -0.00872
O21 -0.00063 0.00543 -0.00871
O22 0.00476 0.00000 -0.03290
O23 0.00200 -0.00206 -0.00713
O24 0.00200 0.00206 -0.00713
O25 -0.00589 0.00000 -0.02251
O26 0.00081 0.00309 -0.01451
O27 0.00080 -0.00306 -0.01451
O28 0.01209 0.00000 0.08450
O29 0.00320 0.00113 -0.05353
O30 0.00320 -0.00113 -0.05353
O31 -0.03354 0.00000 0.09881
O32 -0.00035 -0.00441 -0.00648
O33 -0.00035 0.00441 -0.00648
O34 0.00890 0.00000 -0.03899
O35 0.00082 -0.00053 -0.01646
O36 0.00080 0.00056 -0.01645
K1 0.00696 0.00000 0.00433
K2 0.00178 0.00000 -0.01488
K3 0.00653 0.00000 -0.00739
K4 -0.00442 0.00000 0.00815
K5 -0.00579 0.00000 0.00795
K6 -0.00962 0.00000 -0.00954
K7 0.00138 0.00000 -0.01022
K8 -0.00117 0.00000 0.00597
K9 -0.00320 0.00000 0.00563
K10 -0.00562 0.00000 -0.00984
K11 -0.00312 0.00000 -0.01532
K12 0.00876 0.00000 0.00479
V1 -0.00598 -0.00001 -0.04680
V2 -0.00022 -0.00001 -0.03896
V3 0.00906 -0.00001 -0.04742
Nb1 0.00709 0.00004 0.03680
Nb2 -0.00209 0.00004 0.05269
Nb3 -0.00726 0.00004 0.04656
Sb1 -0.00015 0.00001 0.02250
Sb2 0.00092 0.00001 0.03931
Sb3 -0.00086 0.00001 0.02366
Ta1 -0.00946 -0.00004 0.03305
Ta2 0.00425 -0.00004 0.04152
Ta3 -0.00524 -0.00004 0.04751

strain xy +2%
stress -0.1649 -0.1745 -0.0337 -0.0008 0.0001 3.2764
ε∞ 4.468856 4.709126 5.035410 0.000020 -0.023120 0.029451
O1 0.00010 0.00373 -0.00073
O2 0.00871 -0.00054 -0.00163
O3 -0.00690 0.00092 0.00253
O4 0.00028 -0.02061 0.00080
O5 -0.27734 0.36131 0.00078
O6 0.25491 0.32822 -0.00057
O7 0.00008 -0.01486 -0.00187
O8 -0.05540 0.05690 0.00018
O9 0.05047 0.05132 -0.00174
O10 0.00024 -0.00327 -0.00015
O11 0.01753 -0.01231 0.00207
O12 -0.01469 -0.00983 -0.00242
O13 0.00022 -0.00029 -0.00149
O14 0.02597 -0.02275 0.00248
O15 -0.02282 -0.01968 -0.00153
O16 0.00020 -0.01394 -0.00015
O17 -0.28810 0.37397 0.00134
O18 0.26441 0.33950 -0.00110
O19 0.00036 -0.02090 -0.00169
O20 0.00905 0.00044 0.00427
O21 -0.00718 0.00182 -0.00581
O22 0.00008 0.00404 -0.00252
O23 0.02740 -0.02689 0.00061
O24 -0.02357 -0.02356 -0.00101
O25 0.00029 -0.00299 0.00138
O26 -0.05344 0.05287 -0.00018
O27 0.04911 0.04808 0.00106
O28 0.00012 -0.02114 0.00069
O29 -0.28635 0.36985 0.00048
O30 0.26230 0.33600 0.00011
O31 0.00016 -0.02143 -0.00031
O32 0.00781 -0.00222 -0.00070
O33 -0.00678 -0.00161 -0.00072
O34 0.00019 -0.00129 -0.00212
O35 -0.04271 0.03987 -0.00056
O36 0.03938 0.03585 0.00017
K1 -0.00011 -0.00052 -0.00009
K2 -0.00017 -0.00713 0.00019
K3 -0.00024 -0.00819 -0.00032
K4 -0.00009 0.00126 0.00040
K5 -0.00013 0.00114 -0.00007
K6 -0.00032 -0.00735 0.00022
K7 -0.00036 -0.00517 -0.00035
K8 -0.00006 -0.00034 0.00046
K9 -0.00004 0.00008 0.00001
K10 -0.00048 -0.00562 0.00025
K11 -0.00038 -0.00761 -0.00032
K12 -0.00010 -0.00074 0.00040
V1 0.02371 -0.64631 -0.00033
V2 0.02318 -0.66105 0.00036
V3 0.02483 -0.65949 -0.00065
Nb1 -0.00023 -0.02468 -0.00057
Nb2 -0.00105 -0.01135 0.00273
Nb3 0.00101 -0.04722 0.00382
Sb1 -0.00024 -0.02702 -0.00208
Sb2 -0.00107 -0.00677 0.00066
Sb3 0.00018 -0.02616 0.00257
Ta1 0.00049 -0.02634 0.00266
Ta2 -0.00083 -0.00338 -0.00046
Ta3 -0.00199 0.01538 0.00059

strain xy -2%
stress -0.1649 -0.1745 -0.0337 0.0008 0.0001 -3.2763
ε∞ 4.468796 4.708916 5.035408 -0.000096 -0.023118 -0.024326
O1 0.00010 -0.00373 -0.00074
O2 -0.00691 -0.00095 0.00253
O3 0.00871 0.00050 -0.00163
O4 0.00028 0.02061 0.00080
O5 0.25490 -0.32821 -0.00057
O6 -0.27734 -0.36132 0.00078
O7 0.00008 0.01485 -0.00187
O8 0.05048 -0.05129 -0.00174
O9 -0.05541 -0.05687 0.00018
O10 0.00024 0.00326 -0.00015
O11 -0.01470 0.00980 -0.00242
O12 0.01753 0.01227 0.00207
O13 0.00022 0.00029 -0.00149
O14 -0.02282 0.01968 -0.00153
O15 0.02597 0.02276 0.00248
O16 0.00020 0.01392 -0.00015
O17 0.26441 -0.33949 -0.00110
O18 -0.28811 -0.37398 0.00134
O19 0.00036 0.02090 -0.00169
O20 -0.00720 -0.00185 -0.00581
O21 0.00905 -0.00048 0.00426
O22 0.00008 -0.00404 -0.00252
O23 -0.02357 0.02357 -0.00101
O24 0.02740 0.02689 0.00061
O25 0.00029 0.00299 0.00138
O26 0.04912 -0.04805 0.00106
O27 -0.05345 -0.05283 -0.00018
O28 0.00012 0.02114 0.00070
O29 0.26229 -0.33600 0.00011
O30 -0.28635 -0.36986 0.00048
O31 0.00016 0.02144 -0.00031
O32 -0.00677 0.00161 -0.00072
O33 0.00781 0.00222 -0.00070
O34 0.00019 0.00129 -0.00212
O35 0.03940 -0.03583 0.00017
O36 -0.04272 -0.03984 -0.00055
K1 -0.00011 0.00052 -0.00009
K2 -0.00017 0.00713 0.00019
K3 -0.00024 0.00819 -0.00032
K4 -0.00009 -0.00127 0.00040
K5 -0.00013 -0.00115 -0.00007
K6 -0.00032 0.00735 0.00022
K7 -0.00036 0.00516 -0.00035
K8 -0.00006 0.00034 0.00046
K9 -0.00004 -0.00008 0.00001
K10 -0.00048 0.00562 0.00025
K11 -0.00038 0.00761 -0.00032
K12 -0.00010 0.00074 0.00041
V1 0.02372 0.64631 -0.00033
V2 0.02318 0.66105 0.00037
V3 0.02484 0.65950 -0.00065
Nb1 -0.00023 0.02476 -0.00057
Nb2 -0.00104 0.01143 0.00273
Nb3 0.00102 0.04731 0.00383
Sb1 -0.00024 0.02703 -0.00208
Sb2 -0.00107 0.00678 0.00066
Sb3 0.00018 0.02617 0.00257
Ta1 0.00048 0.02627 0.00266
Ta2 -0.00083 0.00330 -0.00046
Ta3 -0.00199 -0.01546 0.00058
```

For the strain xx, ε∞ xx has the slope (4.508772 − 4.429200)/0.02 = 3.9786. The slope of the inverse is −ε∞⁻¹ (slope) ε∞⁻¹. Here and for the indices, ε∞ is the unstrained one of the permittivity's run, from a mesh of 4×3×2, whose xx, yy, zz, yz, xz and xy are 4.4771, 4.7270, 5.0390, 0.0000, -0.0233, 0.0000. With the light's pairs xx, yy, zz, yz, xz and xy as rows and the strains as columns, and averaged over the symmetry, p with the atoms held is:

```
-0.198  -0.041  -0.054   0.000   0.000   0.000
-0.004  -0.213  -0.049   0.000   0.000   0.000
-0.055  -0.090  -0.188   0.000  -0.002   0.000
 0.000   0.000   0.000  -0.085   0.000   0.000
 0.000  -0.001  -0.001   0.000  -0.078   0.000
 0.000   0.000   0.000  -0.001   0.000  -0.064
```

The strain's forces shift the atoms by the inverse of the force constants times those forces, and the Raman tensors turn the shifts into a further change of ε∞, 4π/V times their product. That adds:

```
 0.077   0.086   0.019   0.000   0.000   0.000
 0.077   0.116  -0.004   0.000   0.000   0.000
 0.062   0.082  -0.025   0.000   0.002   0.000
 0.000   0.000   0.000   0.007   0.000  -0.001
 0.002   0.001   0.002   0.000   0.009   0.000
 0.000   0.000   0.000   0.000   0.000   0.069
```

So the whole tensor is:

```
-0.121   0.045  -0.036   0.000   0.000   0.000
 0.073  -0.097  -0.053   0.000  -0.001   0.000
 0.008  -0.008  -0.213   0.000   0.000   0.000
 0.000   0.000   0.000  -0.079   0.000  -0.001
 0.002   0.000   0.000   0.000  -0.068   0.000
 0.000   0.000   0.000  -0.001   0.000   0.005
```

The strain zz was repeated from a mesh of 5×3×2, which returned these values of ε∞ for its two senses:

```
4.481259 4.730403 5.084932 0.000000 -0.023140 0.000000
4.459253 4.708029 4.989448 0.000000 -0.023137 0.000000
```

Its largest entry is p₃₃ = -0.213. The entries with the atoms held miss the crystal's symmetry by up to 0.0002, the tests of the frequencies move the ions' part by up to 0.0038, and the Raman tensors' error by up to 0.0029. That repeat moves its column by up to 0.0013. In quadrature, and rounded up, that is ±0.005. The cutoff and the size of the strains weren't tested.

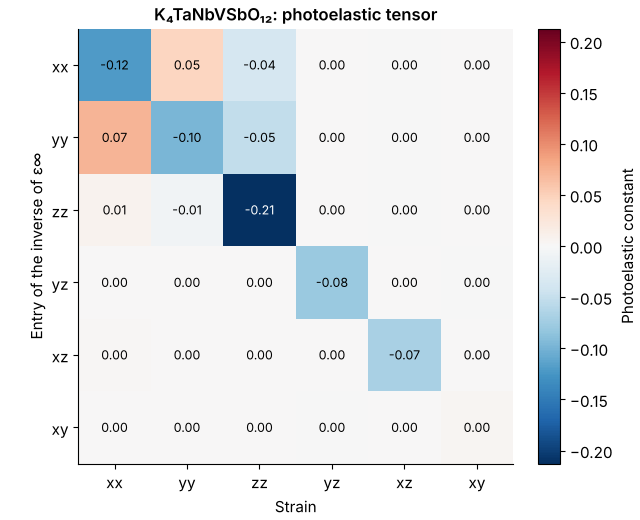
The photoelastic constants of polymorph S14 of K4TaNbVSbO12, with the atoms free: the change of each entry of the inverse of ε∞ for each strain.

The same stresses and forces give the elastic constants in GPa, with the atoms free:

```
305.2  105.5   88.7    0.0   -0.1    0.0
105.5  309.5   83.7    0.0   -0.1    0.0
 88.7   83.7  393.9    0.0   -0.1    0.0
  0.0    0.0    0.0  106.6    0.0    0.0
 -0.1   -0.1   -0.1    0.0  106.5    0.0
  0.0    0.0    0.0    0.0    0.0  133.1
```

Their inverse gives the strains for a pressure of 1 GPa as -0.2085, -0.2080, -0.1627, 0.0000, -0.0006, 0.0000%. Through p, ε∞ then changes by -0.00433, -0.00302 and -0.00881 along x, y and z, and over 2n that is -0.00102, -0.00069 and -0.00196 in the index for each GPa.

Sound bends light in proportion to n⁶p²/ρv³. The density ρ is 5351 kg/m³, and the speed v of a compression along each axis, taken as √(C/ρ) with that axis's own constant, is 7552, 7606 and 8580 m/s. With the light's polarisation as rows and the sound's direction as columns, the figures in 10⁻¹⁵ s³/kg are:

```
0.57  0.08  0.03
0.24  0.42  0.09
0.00  0.00  1.71
```

That leaves out the coupling to shear waves along an axis of low symmetry.

The error bars are numerical, and rounded up. They leave out the functional's own error, which is usually the larger, and all effects of temperature.

These are this log's own runs. The modes and the unstrained crystal's tensors are from those of the earlier logs, whose wall times name their builds.

```
Our DFT code, r²SCAN+rVV10, the stress and forces of a strained cell: 60 atoms (Cm at rest), 5×3×2 k-points, 500 eV, 28 s (median of 12 runs) on one NVIDIA H100 GPU
Our DFT code, r²SCAN, ε∞ of a strained cell: 60 atoms (Cm at rest), 4×3×2 k-points, 500 eV, 3.0 min (median of 12 runs) on one NVIDIA H100 GPU
Our DFT code, r²SCAN, ε∞ of a strained cell, from a finer mesh: 60 atoms (Cm at rest), 5×3×2 k-points, 500 eV, 3.5 min (median of 2 runs) on one NVIDIA H100 GPU
```
